# Optical properties: Fr5Hg, polymorph S147

Fr5Hg is treated as an alloy, with no charges.

It is one ordered structure, in space group P1.



### Set-up

The cell has 24 atoms, and these vectors in Å, which fix the axes x, y and z and all fractional coordinates: a₁ = (5.2714, -0.0141, 0.0828); a₂ = (0.0440, 9.5188, -0.0948); a₃ = (0.8755, -0.0459, 44.6240). The ground state is that of r²SCAN+rVV10 in VASP, at 600 eV on a 6×4×1 mesh, with 260 valence electrons.

```
       N       E                     dE             d eps       ncg     rms          rms(c)
DAV:   1    -0.143513484176E+04   -0.14351E+04   -0.72442E+00  5385   0.835E+00    0.148E+01
DAV:   2    -0.143489622691E+04    0.23861E+00   -0.35825E+00  7515   0.314E+00    0.428E+00
DAV:   3    -0.143491873789E+04   -0.22511E-01   -0.13123E-01  6675   0.883E-01    0.264E+00
DAV:   4    -0.143492270680E+04   -0.39689E-02   -0.35163E-02  7380   0.453E-01    0.114E+00
DAV:   5    -0.143492665665E+04   -0.39498E-02   -0.12189E-02  6180   0.257E-01    0.188E-01
DAV:   6    -0.143492781015E+04   -0.11535E-02   -0.29658E-03  7215   0.133E-01    0.112E-01
DAV:   7    -0.143492824628E+04   -0.43612E-03   -0.56589E-04  6285   0.598E-02    0.649E-02
DAV:   8    -0.143492856134E+04   -0.31507E-03   -0.36779E-04  4920   0.497E-02    0.335E-02
DAV:   9    -0.143492865899E+04   -0.97648E-04   -0.13841E-04  5250   0.303E-02    0.147E-02
DAV:  10    -0.143492870973E+04   -0.50738E-04   -0.80013E-05  4455   0.248E-02    0.104E-02
DAV:  11    -0.143492872016E+04   -0.10426E-04   -0.19577E-05  4095   0.143E-02    0.592E-03
DAV:  12    -0.143492872497E+04   -0.48145E-05   -0.11742E-05  3525   0.136E-02
   1 F= -.14349287E+04 E0= -.14348699E+04  d E =-.117670E+00
```

Its density was then held while many empty bands were found on other meshes. ε₂ is the sum of the squared dipoles of all the vertical transitions at each energy, broadened by Gaussians of 0.2 eV, and ε₁ follows from it by the Kramers–Kronig relation. This treats electrons and holes as independent, so it has no excitons, no local fields and no transitions that need a phonon. These are the optical run's main settings.

```
ENCUT = 600
NBANDS = 732
ISMEAR = 0
SIGMA = 0.2
METAGGA = R2SCAN
LUSE_VDW = True
BPARAM = 11.95
CPARAM = 0.0093
ICHARG = 11
LOPTICS = True
OMEGAMAX = 120
NEDOS = 12001
CSHIFT = 0.01
```

### Convergence

Bands cross the Fermi level, so there is no gap, and the free electrons screen light with a plasma energy ωp, which their velocities at the Fermi level set. The run has no spin. Magnetic order or a larger cell, which it doesn't allow, could open a gap. A run is complete up to its top band's lowest level, measured from the Fermi level, and VASP rounds the number of bands up to suit its processors.

On the 4×2×2 mesh VASP gives this tensor of ωp², in eV²:

```
 plasma frequency squared (from intraband transitions)
       1.750       0.051       0.141
       0.051       0.826       0.028
       0.141       0.028       0.795
```

On the 4×3×2 mesh VASP gives this tensor of ωp², in eV²:

```
 plasma frequency squared (from intraband transitions)
       5.682       0.014      -0.001
       0.014       5.684      -0.129
      -0.001      -0.129       3.847
```

On the 5×3×2 mesh VASP gives this tensor of ωp², in eV²:

```
 plasma frequency squared (from intraband transitions)
       4.869       0.008       0.198
       0.008       6.209       0.025
       0.198       0.025       2.620
```

| Mesh | Distinct points | Bands | Complete to (eV) | ωp² along x (eV²) | Along y | Along z |
| --- | --- | --- | --- | --- | --- | --- |
| 4×2×2 | 12 | 780 | 20.42 | 1.75 | 0.83 | 0.80 |
| 4×3×2 | 14 | 780 | 20.43 | 5.68 | 5.68 | 3.85 |
| 5×3×2 | 16 | 780 | 20.55 | 4.87 | 6.21 | 2.62 |

A metal's sums are rough, so the meshes are averaged. The free electrons add −ωp² / (ω (ω + iγ)) to the tensor, with an assumed damping γ of 0.1 eV. VASP's mean ωp² is 3.587 eV², whose root is 1.89 eV. That is rough, and its filling is smeared by 0.2 eV. The calculation of the carriers, which interpolates the bands to a far denser mesh, gave principal plasma energies of 1.506, 2.013 and 2.147 eV. Those are used from here on, along their own axes: 1.506 eV along (-0.01, -0.02, 1.00), 2.013 eV along (-0.07, 1.00, 0.02) and 2.147 eV along (1.00, 0.07, 0.01).

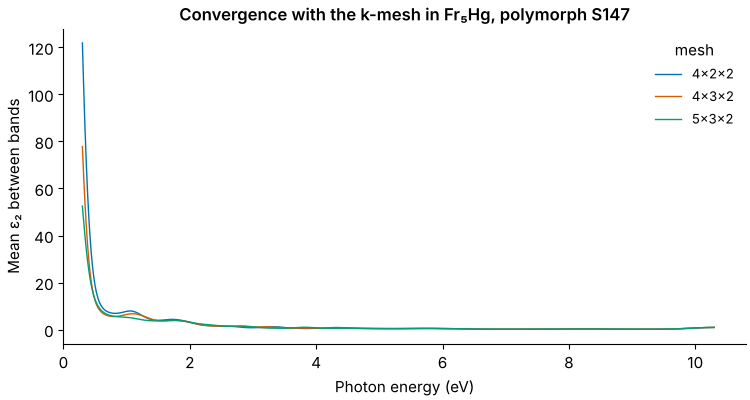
The mean ε₂ of transitions between bands on each k-mesh, as calculated, with no shift and no further smoothing.

### The spectrum

 These are rows of VASP's imaginary part, every 0.1 eV and then every 0.5, on the 5×3×2 mesh, which has only the transitions between bands.

```
  frequency dependent IMAGINARY DIELECTRIC FUNCTION (independent particle, no local field effects) density-density
     E(ev)      X         Y         Z
    0.100000   24.250057   55.433586  132.648176
    0.200000   30.916797   61.348633  153.466321
    0.300000   24.196957   38.097512   95.120268
    0.400000   16.003523   19.794579   40.645363
    0.500000   10.720900   11.771435   15.916735
    0.600000    7.720036    8.248932    8.526019
    0.700000    6.088964    6.248349    6.821595
    0.800000    5.384301    5.163359    6.484701
    0.900000    5.194850    4.770948    6.341475
    1.000000    5.027012    4.737580    6.019644
    1.100000    4.600013    4.639516    5.444543
    1.200000    4.070482    4.237642    4.856126
    1.300000    3.761919    3.822330    4.347923
    1.400000    3.728803    3.815232    3.756917
    1.500000    3.748995    4.338615    3.129987
    1.600000    3.697903    5.196166    2.695836
    1.700000    3.759550    5.716969    2.517773
    1.800000    4.107622    5.276847    2.461650
    1.900000    4.399018    4.205927    2.390500
    2.000000    4.051926    3.282834    2.257356
    2.100000    3.141747    2.827897    2.110684
    2.200000    2.275171    2.744308    2.002114
    2.300000    1.740216    2.719336    1.885237
    2.400000    1.443767    2.431529    1.696127
    2.500000    1.305203    1.959964    1.453656
    2.600000    1.394846    1.665282    1.226412
    2.700000    1.776993    1.621338    1.034175
    2.800000    2.217016    1.601016    0.840285
    2.900000    2.268993    1.469131    0.645776
    3.000000    1.834337    1.231974    0.498578
    3.100000    1.279471    0.968795    0.419118
    3.200000    0.931072    0.804422    0.380170
    3.300000    0.791752    0.749265    0.351692
    3.400000    0.736582    0.723196    0.334734
    3.500000    0.747238    0.734849    0.338943
    3.600000    0.904189    0.868087    0.356299
    3.700000    1.192130    1.120700    0.374699
    3.800000    1.355200    1.310926    0.397655
    3.900000    1.170032    1.237557    0.438427
    4.000000    0.802871    0.946817    0.507668
    4.100000    0.562345    0.650036    0.609892
    4.200000    0.531008    0.461182    0.730166
    4.300000    0.606073    0.370485    0.830416
    4.400000    0.652221    0.340633    0.885112
    4.500000    0.605503    0.346212    0.907429
    4.600000    0.509378    0.363783    0.912927
    4.700000    0.426087    0.366346    0.892568
    4.800000    0.364081    0.346390    0.835346
    4.900000    0.314620    0.322724    0.733738
    5.000000    0.285144    0.310367    0.610928
    5.100000    0.287537    0.310295    0.540205
    5.200000    0.322951    0.324572    0.566751
    5.300000    0.378374    0.349860    0.651867
    5.400000    0.427565    0.374702    0.724672
    5.500000    0.442382    0.395450    0.752343
    5.600000    0.416431    0.415415    0.748933
    5.700000    0.368935    0.430090    0.742469
    5.800000    0.324555    0.423785    0.752180
    5.900000    0.298621    0.391582    0.772791
    6.000000    0.293469    0.350467    0.784090
    6.100000    0.294622    0.311361    0.772369
    6.200000    0.280589    0.269082    0.714583
    6.300000    0.250630    0.226049    0.601924
    6.400000    0.226464    0.192369    0.484566
    6.500000    0.219759    0.171433    0.405895
    6.600000    0.218040    0.162914    0.346509
    6.700000    0.208400    0.162590    0.283307
    6.800000    0.195459    0.162930    0.226842
    6.900000    0.191792    0.164368    0.191485
    7.000000    0.204472    0.174127    0.178990
    7.100000    0.227646    0.195220    0.183953
    7.200000    0.247248    0.224226    0.195745
    7.300000    0.251862    0.250911    0.205647
    7.400000    0.241363    0.264308    0.214893
    7.500000    0.227289    0.266516    0.225990
    7.600000    0.217058    0.261679    0.234094
    7.700000    0.209056    0.246071    0.237719
    7.800000    0.203940    0.224722    0.245391
    7.900000    0.208892    0.211531    0.262539
    8.000000    0.228152    0.215036    0.285135
    8.100000    0.249213    0.228093    0.310312
    8.200000    0.252105    0.233301    0.336178
    8.300000    0.233834    0.227152    0.353844
    8.400000    0.206638    0.220469    0.356842
    8.500000    0.183412    0.212975    0.350351
    8.600000    0.170984    0.197988    0.338360
    8.700000    0.166908    0.181073    0.310697
    8.800000    0.165939    0.168372    0.261987
    8.900000    0.164987    0.158175    0.213301
    9.000000    0.163340    0.150507    0.186233
    9.100000    0.166285    0.148961    0.177156
    9.200000    0.176902    0.155399    0.176979
    9.300000    0.187649    0.167570    0.186948
    9.400000    0.195820    0.183694    0.207965
    9.500000    0.213043    0.207674    0.236375
    9.600000    0.253814    0.247810    0.273549
    9.700000    0.328952    0.318731    0.328651
    9.800000    0.444407    0.437901    0.414045
    9.900000    0.594175    0.597519    0.531995
   10.000000    0.747893    0.746309    0.659081
   10.100000    0.863118    0.837043    0.769913
   10.200000    0.934130    0.886794    0.865743
   10.300000    0.984671    0.937854    0.945748
   10.500000    0.950630    0.970245    0.951134
   11.000000    1.167230    1.207559    1.188809
   11.500000    1.705061    1.704549    1.777844
   12.000000    1.614930    1.367340    1.604249
   12.500000    1.058967    1.066857    1.177258
   13.000000    1.829006    1.784902    1.772102
   13.500000    1.342883    1.201973    1.160996
   14.000000    1.191269    1.333236    1.275166
   14.500000    1.303608    1.424072    1.387645
   15.000000    1.709461    1.673851    1.620871
   15.500000    1.530828    1.960173    1.712139
   16.000000    1.231106    1.195935    1.308488
   16.500000    1.162998    0.826801    0.907426
   17.000000    0.760549    0.708188    0.735829
   17.500000    0.688981    0.652702    0.674428
   18.000000    0.458981    0.491442    0.485787
   18.500000    0.375149    0.420839    0.417361
   19.000000    0.291869    0.384812    0.364765
   19.500000    0.352177    0.359707    0.379494
   20.000000    0.478275    0.285323    0.293405
```

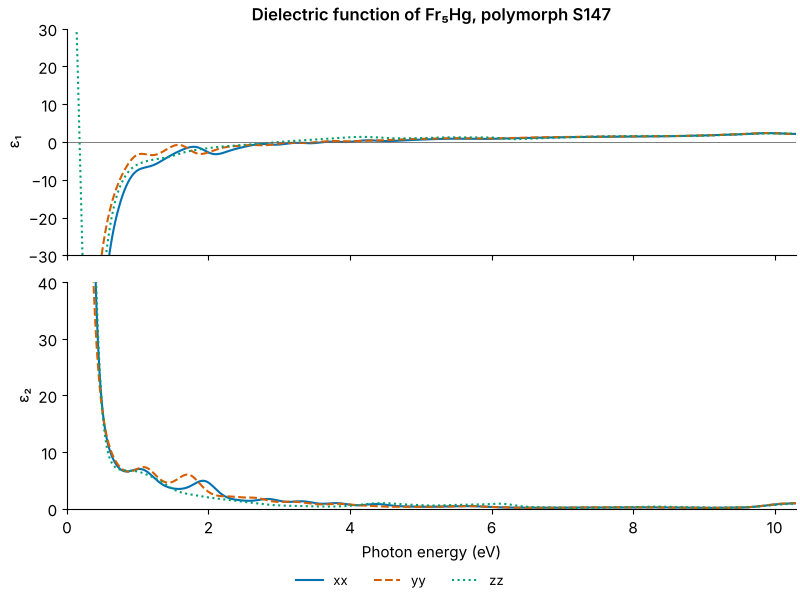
The real (top) and imaginary (bottom) diagonal parts of the dielectric tensor from independent transitions in r²SCAN+rVV10, with the free electrons' term. It is drawn from 0.1 eV, with the scales cut.

The table gives the tensor that results, in the axes above, each value as a mean over 0.02 eV. The complex index is n + ik = √ε, the absorption coefficient is α = 4πk/λ, and the reflectance face on is |(√ε − 1)/(√ε + 1)|². In the table n, k and α are those of the mean of the tensor's diagonal, and R is the mean over its three principal polarisations.

| Energy (eV) | ε₁ xx | ε₁ yy | ε₁ zz | ε₂ xx | ε₂ yy | ε₂ zz | n | k | α (1/µm) | R (%) |
| --- | --- | --- | --- | --- | --- | --- | --- | --- | --- | --- |
| 0.2 | -84.10 | -63.37 | -16.38 | 230.54 | 136.43 | 181.54 | 8.252 | 11.078 | 22.46 | 84.1 |
| 0.3 | -105.46 | -60.40 | -64.81 | 111.30 | 70.58 | 106.73 | 4.810 | 10.001 | 30.41 | 85.4 |
| 0.4 | -76.87 | -44.25 | -60.61 | 42.11 | 33.03 | 45.22 | 2.458 | 8.162 | 33.09 | 87.1 |
| 0.5 | -47.10 | -28.66 | -39.33 | 17.77 | 17.33 | 17.35 | 1.378 | 6.345 | 32.16 | 87.5 |
| 0.6 | -29.64 | -18.56 | -23.37 | 10.51 | 11.03 | 9.05 | 1.021 | 4.990 | 30.35 | 85.4 |
| 0.7 | -19.71 | -12.19 | -14.53 | 7.73 | 8.16 | 7.16 | 0.949 | 4.047 | 28.72 | 80.5 |
| 0.8 | -13.42 | -7.92 | -9.82 | 6.67 | 6.83 | 6.79 | 1.002 | 3.374 | 27.36 | 73.2 |
| 0.9 | -9.47 | -4.93 | -7.26 | 6.67 | 6.56 | 6.72 | 1.139 | 2.919 | 26.62 | 64.5 |
| 1.0 | -7.49 | -3.36 | -5.93 | 7.00 | 7.06 | 6.56 | 1.278 | 2.688 | 27.25 | 58.5 |
| 1.1 | -6.78 | -3.22 | -5.22 | 6.78 | 7.33 | 6.17 | 1.300 | 2.600 | 28.99 | 56.8 |
| 1.2 | -6.28 | -3.49 | -4.75 | 5.83 | 6.59 | 5.64 | 1.201 | 2.506 | 30.48 | 56.8 |
| 1.3 | -5.41 | -3.08 | -4.45 | 4.71 | 5.37 | 5.02 | 1.076 | 2.339 | 30.82 | 56.0 |
| 1.4 | -4.29 | -2.05 | -4.16 | 3.95 | 4.65 | 4.24 | 1.007 | 2.125 | 30.15 | 52.9 |
| 1.5 | -3.23 | -1.06 | -3.66 | 3.58 | 4.79 | 3.47 | 1.025 | 1.924 | 29.26 | 48.7 |
| 1.6 | -2.32 | -0.81 | -3.06 | 3.50 | 5.53 | 2.93 | 1.102 | 1.810 | 29.35 | 45.5 |
| 1.7 | -1.57 | -1.62 | -2.54 | 3.75 | 6.03 | 2.63 | 1.151 | 1.798 | 30.99 | 43.7 |
| 1.8 | -1.28 | -2.76 | -2.17 | 4.38 | 5.44 | 2.41 | 1.118 | 1.822 | 33.24 | 44.1 |
| 1.9 | -1.80 | -3.17 | -1.88 | 4.91 | 4.11 | 2.20 | 1.025 | 1.825 | 35.15 | 46.1 |
| 2.0 | -2.77 | -2.75 | -1.63 | 4.61 | 2.97 | 1.99 | 0.895 | 1.784 | 36.16 | 47.7 |
| 2.1 | -3.24 | -2.08 | -1.39 | 3.51 | 2.39 | 1.82 | 0.766 | 1.680 | 35.76 | 47.7 |
| 2.2 | -2.93 | -1.53 | -1.20 | 2.44 | 2.20 | 1.69 | 0.687 | 1.536 | 34.25 | 46.1 |
| 2.3 | -2.31 | -1.22 | -1.06 | 1.84 | 2.16 | 1.55 | 0.660 | 1.402 | 32.69 | 43.8 |
| 2.4 | -1.76 | -1.06 | -0.94 | 1.57 | 2.08 | 1.38 | 0.649 | 1.293 | 31.44 | 41.2 |
| 2.5 | -1.31 | -0.89 | -0.79 | 1.43 | 1.99 | 1.21 | 0.649 | 1.191 | 30.19 | 38.0 |
| 2.6 | -0.90 | -0.80 | -0.64 | 1.40 | 1.97 | 1.07 | 0.667 | 1.108 | 29.20 | 34.2 |
| 2.7 | -0.60 | -0.86 | -0.51 | 1.53 | 1.88 | 0.93 | 0.683 | 1.059 | 28.99 | 31.5 |
| 2.8 | -0.56 | -0.87 | -0.36 | 1.71 | 1.60 | 0.79 | 0.668 | 1.022 | 29.01 | 30.8 |
| 2.9 | -0.69 | -0.69 | -0.19 | 1.66 | 1.31 | 0.66 | 0.632 | 0.960 | 28.23 | 29.6 |
| 3.0 | -0.69 | -0.42 | -0.01 | 1.41 | 1.21 | 0.58 | 0.614 | 0.866 | 26.33 | 26.1 |
| 3.1 | -0.47 | -0.26 | 0.16 | 1.22 | 1.24 | 0.54 | 0.641 | 0.777 | 24.43 | 21.5 |
| 3.2 | -0.27 | -0.25 | 0.29 | 1.24 | 1.25 | 0.51 | 0.681 | 0.734 | 23.81 | 18.3 |
| 3.3 | -0.25 | -0.28 | 0.40 | 1.32 | 1.15 | 0.47 | 0.686 | 0.715 | 23.93 | 17.5 |
| 3.4 | -0.33 | -0.23 | 0.51 | 1.23 | 0.98 | 0.44 | 0.657 | 0.671 | 23.11 | 17.4 |
| 3.5 | -0.29 | -0.09 | 0.63 | 1.01 | 0.83 | 0.40 | 0.646 | 0.579 | 20.56 | 15.9 |
| 3.6 | -0.10 | 0.08 | 0.76 | 0.88 | 0.77 | 0.39 | 0.697 | 0.487 | 17.79 | 12.2 |
| 3.7 | 0.07 | 0.22 | 0.88 | 0.93 | 0.80 | 0.39 | 0.773 | 0.457 | 17.14 | 9.4 |
| 3.8 | 0.05 | 0.24 | 1.00 | 1.00 | 0.87 | 0.40 | 0.807 | 0.467 | 18.00 | 9.4 |
| 3.9 | -0.03 | 0.19 | 1.13 | 0.90 | 0.85 | 0.44 | 0.800 | 0.457 | 18.06 | 10.5 |
| 4.0 | 0.03 | 0.17 | 1.25 | 0.71 | 0.74 | 0.53 | 0.806 | 0.407 | 16.49 | 10.3 |
| 4.1 | 0.23 | 0.24 | 1.32 | 0.61 | 0.63 | 0.64 | 0.855 | 0.366 | 15.23 | 7.9 |
| 4.2 | 0.40 | 0.31 | 1.34 | 0.67 | 0.58 | 0.78 | 0.907 | 0.373 | 15.90 | 6.3 |
| 4.3 | 0.42 | 0.35 | 1.29 | 0.79 | 0.53 | 0.91 | 0.921 | 0.404 | 17.59 | 6.4 |
| 4.4 | 0.32 | 0.40 | 1.18 | 0.82 | 0.44 | 0.98 | 0.898 | 0.417 | 18.59 | 6.7 |
| 4.5 | 0.23 | 0.50 | 1.06 | 0.71 | 0.37 | 0.98 | 0.868 | 0.395 | 18.02 | 6.5 |
| 4.6 | 0.26 | 0.60 | 0.97 | 0.55 | 0.35 | 0.91 | 0.857 | 0.351 | 16.35 | 5.5 |
| 4.7 | 0.36 | 0.69 | 0.94 | 0.44 | 0.35 | 0.82 | 0.870 | 0.308 | 14.69 | 4.1 |
| 4.8 | 0.47 | 0.74 | 0.95 | 0.40 | 0.36 | 0.74 | 0.893 | 0.279 | 13.59 | 3.1 |
| 4.9 | 0.55 | 0.78 | 0.97 | 0.37 | 0.36 | 0.69 | 0.913 | 0.258 | 12.81 | 2.4 |
| 5.0 | 0.62 | 0.83 | 1.00 | 0.35 | 0.35 | 0.63 | 0.935 | 0.236 | 11.98 | 1.9 |
| 5.1 | 0.70 | 0.89 | 1.06 | 0.35 | 0.34 | 0.58 | 0.964 | 0.219 | 11.30 | 1.5 |
| 5.2 | 0.77 | 0.94 | 1.14 | 0.36 | 0.36 | 0.57 | 0.997 | 0.214 | 11.27 | 1.3 |
| 5.3 | 0.82 | 0.98 | 1.20 | 0.38 | 0.38 | 0.60 | 1.023 | 0.221 | 11.89 | 1.3 |
| 5.4 | 0.85 | 1.00 | 1.22 | 0.41 | 0.40 | 0.64 | 1.039 | 0.233 | 12.77 | 1.5 |
| 5.5 | 0.87 | 1.01 | 1.22 | 0.43 | 0.43 | 0.67 | 1.046 | 0.246 | 13.69 | 1.6 |
| 5.6 | 0.86 | 1.00 | 1.22 | 0.45 | 0.46 | 0.69 | 1.045 | 0.256 | 14.55 | 1.7 |
| 5.7 | 0.84 | 0.97 | 1.21 | 0.45 | 0.47 | 0.71 | 1.037 | 0.262 | 15.12 | 1.8 |
| 5.8 | 0.81 | 0.93 | 1.21 | 0.42 | 0.44 | 0.73 | 1.025 | 0.258 | 15.17 | 1.8 |
| 5.9 | 0.80 | 0.91 | 1.21 | 0.36 | 0.38 | 0.77 | 1.019 | 0.248 | 14.81 | 1.7 |
| 6.0 | 0.83 | 0.93 | 1.17 | 0.30 | 0.32 | 0.84 | 1.016 | 0.239 | 14.56 | 1.6 |
| 6.1 | 0.87 | 0.96 | 1.04 | 0.25 | 0.27 | 0.89 | 1.008 | 0.234 | 14.48 | 1.6 |
| 6.2 | 0.92 | 1.00 | 0.87 | 0.22 | 0.24 | 0.84 | 0.989 | 0.218 | 13.70 | 1.6 |
| 6.3 | 0.97 | 1.04 | 0.76 | 0.20 | 0.20 | 0.66 | 0.978 | 0.181 | 11.56 | 1.3 |
| 6.4 | 1.03 | 1.09 | 0.77 | 0.18 | 0.17 | 0.47 | 0.992 | 0.139 | 9.05 | 0.8 |
| 6.5 | 1.08 | 1.15 | 0.86 | 0.18 | 0.16 | 0.35 | 1.021 | 0.114 | 7.49 | 0.5 |
| 6.6 | 1.11 | 1.20 | 0.95 | 0.19 | 0.17 | 0.29 | 1.047 | 0.103 | 6.91 | 0.4 |
| 6.7 | 1.14 | 1.23 | 1.02 | 0.19 | 0.18 | 0.26 | 1.067 | 0.097 | 6.59 | 0.4 |
| 6.8 | 1.17 | 1.26 | 1.08 | 0.18 | 0.18 | 0.23 | 1.084 | 0.090 | 6.20 | 0.4 |
| 6.9 | 1.21 | 1.29 | 1.13 | 0.17 | 0.18 | 0.20 | 1.104 | 0.084 | 5.87 | 0.4 |
| 7.0 | 1.25 | 1.32 | 1.19 | 0.18 | 0.18 | 0.19 | 1.124 | 0.082 | 5.85 | 0.5 |
| 7.1 | 1.28 | 1.36 | 1.24 | 0.20 | 0.20 | 0.18 | 1.141 | 0.085 | 6.14 | 0.6 |
| 7.2 | 1.29 | 1.38 | 1.29 | 0.22 | 0.22 | 0.18 | 1.153 | 0.089 | 6.49 | 0.7 |
| 7.3 | 1.30 | 1.40 | 1.33 | 0.21 | 0.23 | 0.18 | 1.163 | 0.090 | 6.69 | 0.7 |
| 7.4 | 1.32 | 1.40 | 1.38 | 0.21 | 0.24 | 0.19 | 1.174 | 0.090 | 6.77 | 0.8 |
| 7.5 | 1.35 | 1.41 | 1.42 | 0.21 | 0.24 | 0.20 | 1.185 | 0.091 | 6.93 | 0.9 |
| 7.6 | 1.38 | 1.43 | 1.46 | 0.22 | 0.24 | 0.21 | 1.196 | 0.094 | 7.23 | 1.0 |
| 7.7 | 1.39 | 1.44 | 1.49 | 0.22 | 0.24 | 0.23 | 1.204 | 0.096 | 7.51 | 1.1 |
| 7.8 | 1.41 | 1.46 | 1.52 | 0.22 | 0.24 | 0.25 | 1.213 | 0.098 | 7.73 | 1.1 |
| 7.9 | 1.43 | 1.48 | 1.55 | 0.22 | 0.25 | 0.27 | 1.222 | 0.100 | 8.00 | 1.2 |
| 8.0 | 1.45 | 1.49 | 1.58 | 0.22 | 0.26 | 0.29 | 1.231 | 0.104 | 8.45 | 1.3 |
| 8.1 | 1.47 | 1.49 | 1.59 | 0.23 | 0.26 | 0.33 | 1.237 | 0.110 | 9.06 | 1.4 |
| 8.2 | 1.48 | 1.50 | 1.58 | 0.24 | 0.25 | 0.37 | 1.239 | 0.115 | 9.57 | 1.4 |
| 8.3 | 1.48 | 1.51 | 1.55 | 0.24 | 0.23 | 0.39 | 1.237 | 0.115 | 9.69 | 1.4 |
| 8.4 | 1.49 | 1.53 | 1.53 | 0.22 | 0.23 | 0.37 | 1.237 | 0.110 | 9.36 | 1.4 |
| 8.5 | 1.52 | 1.55 | 1.53 | 0.20 | 0.22 | 0.34 | 1.241 | 0.102 | 8.76 | 1.4 |
| 8.6 | 1.55 | 1.56 | 1.54 | 0.18 | 0.20 | 0.32 | 1.249 | 0.093 | 8.12 | 1.4 |
| 8.7 | 1.59 | 1.60 | 1.55 | 0.17 | 0.18 | 0.30 | 1.260 | 0.086 | 7.54 | 1.5 |
| 8.8 | 1.63 | 1.64 | 1.57 | 0.17 | 0.16 | 0.27 | 1.272 | 0.078 | 6.93 | 1.6 |
| 8.9 | 1.67 | 1.68 | 1.61 | 0.16 | 0.15 | 0.23 | 1.287 | 0.070 | 6.31 | 1.7 |
| 9.0 | 1.72 | 1.73 | 1.66 | 0.15 | 0.14 | 0.20 | 1.307 | 0.064 | 5.84 | 1.8 |
| 9.1 | 1.78 | 1.79 | 1.72 | 0.16 | 0.14 | 0.19 | 1.329 | 0.061 | 5.67 | 2.1 |
| 9.2 | 1.83 | 1.85 | 1.79 | 0.17 | 0.14 | 0.19 | 1.351 | 0.063 | 5.84 | 2.3 |
| 9.3 | 1.88 | 1.92 | 1.85 | 0.19 | 0.16 | 0.20 | 1.373 | 0.066 | 6.19 | 2.6 |
| 9.4 | 1.94 | 1.99 | 1.92 | 0.19 | 0.17 | 0.21 | 1.397 | 0.069 | 6.55 | 2.8 |
| 9.5 | 2.02 | 2.07 | 1.99 | 0.20 | 0.20 | 0.23 | 1.426 | 0.074 | 7.15 | 3.2 |
| 9.6 | 2.12 | 2.17 | 2.08 | 0.25 | 0.25 | 0.27 | 1.460 | 0.087 | 8.47 | 3.6 |
| 9.7 | 2.23 | 2.27 | 2.17 | 0.33 | 0.34 | 0.34 | 1.495 | 0.112 | 10.97 | 4.1 |
| 9.8 | 2.30 | 2.35 | 2.24 | 0.45 | 0.47 | 0.44 | 1.523 | 0.149 | 14.79 | 4.6 |
| 9.9 | 2.34 | 2.37 | 2.28 | 0.60 | 0.64 | 0.56 | 1.538 | 0.195 | 19.55 | 5.1 |
| 10.0 | 2.31 | 2.32 | 2.28 | 0.75 | 0.79 | 0.67 | 1.537 | 0.240 | 24.35 | 5.3 |
| 10.1 | 2.24 | 2.23 | 2.25 | 0.86 | 0.90 | 0.77 | 1.523 | 0.276 | 28.30 | 5.4 |
| 10.2 | 2.17 | 2.14 | 2.22 | 0.92 | 0.95 | 0.84 | 1.505 | 0.301 | 31.09 | 5.4 |
| 10.5 | 1.99 | 1.94 | 2.04 | 0.99 | 0.90 | 0.99 | 1.449 | 0.331 | 35.23 | 5.1 |
| 11.0 | 2.30 | 2.47 | 2.42 | 1.19 | 1.18 | 1.18 | 1.592 | 0.372 | 41.45 | 7.1 |
| 11.5 | 1.77 | 1.61 | 1.81 | 1.64 | 1.70 | 1.73 | 1.439 | 0.588 | 68.48 | 8.6 |
| 12.0 | 1.09 | 1.13 | 1.14 | 1.60 | 1.40 | 1.58 | 1.227 | 0.622 | 75.63 | 8.2 |
| 12.5 | 1.37 | 1.50 | 1.35 | 1.07 | 1.06 | 1.21 | 1.265 | 0.441 | 55.82 | 5.0 |
| 13.0 | 1.51 | 1.38 | 1.33 | 1.77 | 1.79 | 1.74 | 1.354 | 0.652 | 85.97 | 9.2 |
| 13.5 | 0.77 | 0.97 | 0.86 | 1.47 | 1.19 | 1.18 | 1.098 | 0.584 | 79.86 | 7.4 |
| 14.0 | 0.91 | 1.15 | 1.06 | 1.31 | 1.50 | 1.33 | 1.176 | 0.586 | 83.20 | 7.4 |
| 14.5 | 0.90 | 0.93 | 1.02 | 1.17 | 1.34 | 1.36 | 1.131 | 0.570 | 83.81 | 7.0 |
| 15.0 | 1.01 | 1.08 | 0.89 | 1.40 | 1.57 | 1.60 | 1.187 | 0.641 | 97.53 | 8.6 |
| 15.5 | 0.93 | 0.31 | 0.55 | 1.64 | 2.13 | 1.69 | 1.121 | 0.812 | 127.55 | 13.2 |
| 16.0 | -0.41 | -0.14 | -0.05 | 1.66 | 1.11 | 1.32 | 0.768 | 0.888 | 143.97 | 21.4 |
| 16.5 | 0.01 | 0.14 | 0.07 | 0.88 | 0.89 | 0.89 | 0.694 | 0.640 | 106.95 | 15.4 |
| 17.0 | 0.15 | 0.15 | 0.19 | 0.66 | 0.68 | 0.73 | 0.663 | 0.523 | 90.03 | 12.8 |
| 17.5 | 0.17 | 0.26 | 0.22 | 0.63 | 0.66 | 0.67 | 0.675 | 0.487 | 86.29 | 11.3 |
| 18.0 | 0.25 | 0.19 | 0.19 | 0.45 | 0.51 | 0.51 | 0.611 | 0.402 | 73.29 | 11.3 |
| 18.5 | 0.37 | 0.33 | 0.33 | 0.38 | 0.40 | 0.39 | 0.656 | 0.298 | 55.79 | 7.3 |
| 19.0 | 0.45 | 0.42 | 0.42 | 0.41 | 0.38 | 0.37 | 0.711 | 0.273 | 52.54 | 5.3 |
| 19.5 | 0.45 | 0.38 | 0.40 | 0.44 | 0.34 | 0.37 | 0.699 | 0.275 | 54.35 | 5.7 |
| 20.0 | 0.35 | 0.44 | 0.43 | 0.35 | 0.27 | 0.29 | 0.674 | 0.224 | 45.33 | 5.5 |

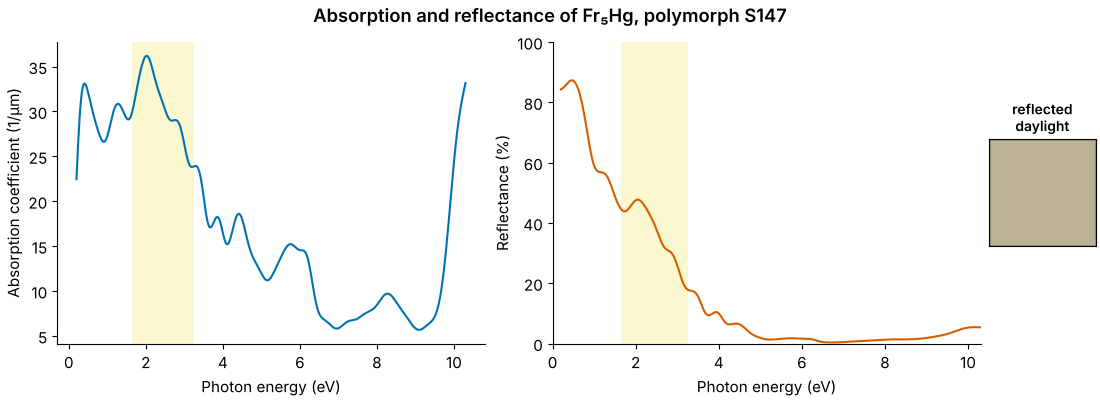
The absorption coefficient of the mean permittivity (left), and the reflectance face on as a mean over polarisations, smoothed by 0.05 eV (middle). Yellow marks the visible range. The square is the colour of reflected daylight.

Reflected daylight has the CIELAB coordinates L* 72, a* -2, b* 16, which is pale yellow.

These are the most prominent peaks of the mean ε₂ between bands below 10 eV, after smoothing by 0.1 eV.

| Energy (eV) | ε₂ |
| --- | --- |
| 5.68 | 0.53 |

### Energy loss and films

A fast electron loses energy in proportion to −Im(1/ε), which peaks at a plasmon, where ε₁ passes through zero. A peak at which ε₁ stays far from zero comes from transitions between bands, and the main plasmon can lie above the range shown. Local fields, which are left out, move such peaks.

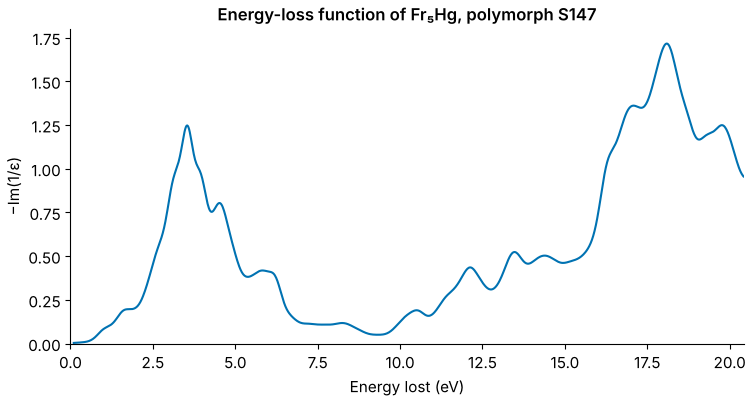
The loss function of the mean permittivity, as fast electrons would see it at small angles, smoothed by 0.1 eV.

| Peak (eV) | −Im(1/ε) | ε₁ there | ε₂ there |
| --- | --- | --- | --- |
| 3.54 | 1.25 | 0.14 | 0.71 |
| 18.10 | 1.72 | 0.23 | 0.46 |

A free-standing film of thickness d passes the share |(1 − r²) e^(iδ) / (1 − r² e^(2iδ))|² of the light, with r = (√ε − 1)/(√ε + 1) and δ = 2π √ε d/λ. The table gives it in %, for the mean permittivity.

| Wavelength (nm) | 5 nm | 20 nm | 50 nm |
| --- | --- | --- | --- |
| 193 | 95.9 | 84.8 | 66.1 |
| 248 | 94.6 | 80.4 | 57.5 |
| 355 | 93.5 | 75.5 | 46.0 |
| 405 | 92.4 | 71.9 | 40.4 |
| 486 | 90.6 | 66.4 | 33.2 |
| 589 | 87.1 | 56.5 | 22.6 |
| 656 | 83.6 | 50.2 | 19.2 |
| 1064 | 83.1 | 49.0 | 19.3 |
| 1550 | 86.6 | 53.8 | 21.3 |
| 2500 | 76.7 | 31.2 | 7.6 |

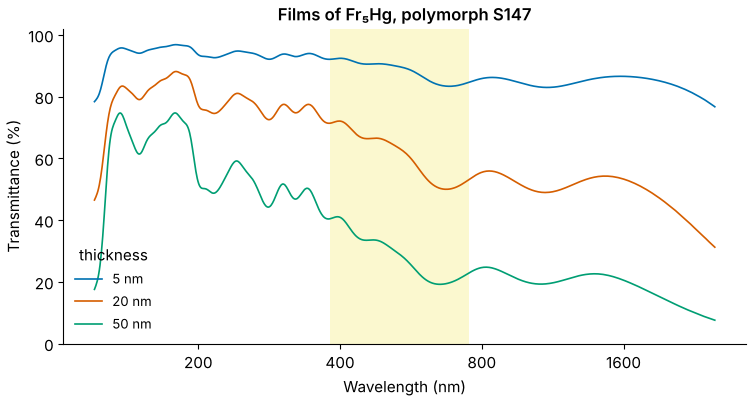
The transmittance of free-standing films of fine grains. Yellow marks the visible range.

### Error bars

Each value was found again on each mesh alone. Its error bar is their standard deviation. The meshes are close to each other, and all have the same count along a₃, so that covers only part of the sampling's error, and not the smearing, the functional or the assumed damping. Every mesh has the carriers' plasma energies, whose own error is left out.

|  | Value | 4×2×2 | 4×3×2 | 5×3×2 | ± |
| --- | --- | --- | --- | --- | --- |
| Plasma edge along y, where ε₁ first rises through zero (eV) | 3.55 | 3.82 | 2.96 | 1.41 | 1.22 |
| Reflectance at 193 nm (%) | 0.7 | 0.8 | 0.6 | 0.7 | 0.1 |
| Reflectance at 450 nm (%) | 31.0 | 47.2 | 26.9 | 26.0 | 12.0 |
| Reflectance at 589 nm (%) | 47.6 | 59.1 | 46.0 | 37.7 | 10.8 |
| Reflectance at 1550 nm (%) | 73.3 | 79.3 | 68.5 | 65.9 | 7.1 |

### Limits

n, k, α, the loss function and the films use the plain mean of ε, which is rough wherever ε₁ has unlike signs along the axes.
